# Thermoelectric transport: MgCu2Se3O8, polymorph S817

The bands are VASP's, in r²SCAN, with a Hubbard U where the polymorph has one.

The nominal charges in MgCu2Se3O8 are Mg +2, Cu +1, Se +4 and O -2.

## Thermoelectric transport in MgCu2Se3O8 (S817)

The values are those of state S817, which stands for the polymorph. The bands, and any rates of scattering, are those of the calculation of the carriers.

### From the bands alone

The Seebeck coefficient S is the mean entropy that a carrier takes with it, over its charge. It depends on how the time between collisions changes with energy, and not on its size, so with few carriers, all of one kind, the bands nearly settle it. Rigid bands are filled to each doping. Two simple models show how much it hangs on the scattering: one time for all carriers, and a rate in proportion to the density of states, as sound waves give. σ/τ is the conductivity for each second of that one time. A mean S is tr(σS)/tr σ, in which each direction counts by its conductivity, so off-diagonal terms can put it outside the three entries shown. The second model's rate can turn the sign of S, which is that model's doing and no prediction. Where heat excites about as many carriers as the doping gives, electrons and holes cancel in S, which then hangs on the gap and on the ratio of their times.

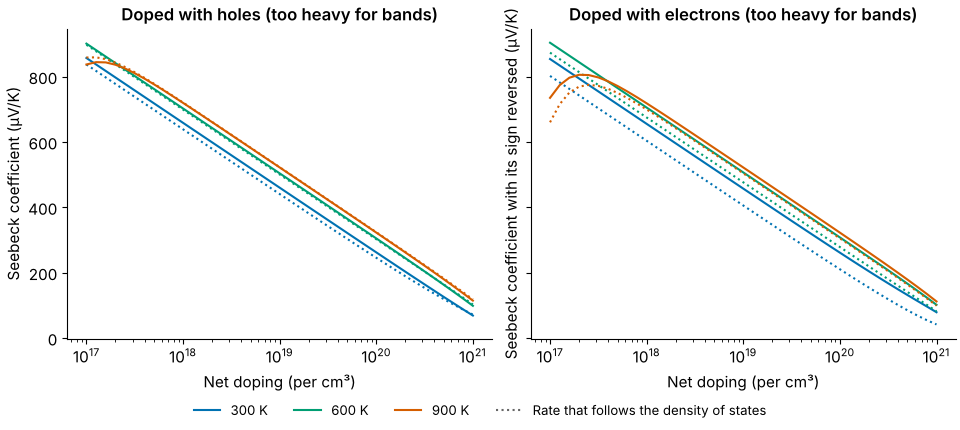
The Seebeck coefficient of MgCu2Se3O8 (S817) from its bands alone, for grains side by side. Solid lines give every carrier the same time between collisions, and dotted ones a rate of scattering in proportion to the density of states. Where the carriers are too heavy for bands, the values are only formal.

With holes, which are too heavy for band transport, so that these are formal values, BoltzTraP2's sums give the following, with S in μV/K:

| T (K) | Net doping per cm³ | Fermi level into the band (eV) | S xx | S yy | S zz | Mean S | Mean S in the second model | σ/τ (S/(m s)) |
| --- | --- | --- | --- | --- | --- | --- | --- | --- |
| 300 | 10¹⁷ | −0.205 | +867 | +853 | +825 | +857 | +837 | 5.94×10¹⁴ |
| 300 | 3×10¹⁷ | −0.176 | +773 | +758 | +731 | +762 | +742 | 1.78×10¹⁵ |
| 300 | 10¹⁸ | −0.145 | +669 | +654 | +627 | +658 | +639 | 5.94×10¹⁵ |
| 300 | 3×10¹⁸ | −0.116 | +574 | +560 | +532 | +564 | +544 | 1.78×10¹⁶ |
| 300 | 10¹⁹ | −0.085 | +471 | +456 | +428 | +460 | +441 | 5.93×10¹⁶ |
| 300 | 3×10¹⁹ | −0.056 | +376 | +361 | +333 | +366 | +347 | 1.77×10¹⁷ |
| 300 | 10²⁰ | −0.022 | +273 | +257 | +229 | +262 | +246 | 5.81×10¹⁷ |
| 300 | 3×10²⁰ | +0.014 | +180 | +160 | +131 | +169 | +157 | 1.67×10¹⁸ |
| 300 | 10²¹ | +0.074 | +82 | +50 | +14 | +69 | +72 | 4.63×10¹⁸ |
| 600 | 10¹⁷ | −0.453 | +912 | +892 | +858 | +901 | +897 | 4.61×10¹⁴ |
| 600 | 3×10¹⁷ | −0.397 | +817 | +797 | +763 | +806 | +803 | 1.38×10¹⁵ |
| 600 | 10¹⁸ | −0.334 | +713 | +693 | +659 | +702 | +699 | 4.61×10¹⁵ |
| 600 | 3×10¹⁸ | −0.277 | +619 | +599 | +565 | +608 | +604 | 1.38×10¹⁶ |
| 600 | 10¹⁹ | −0.215 | +515 | +495 | +461 | +504 | +500 | 4.60×10¹⁶ |
| 600 | 3×10¹⁹ | −0.157 | +420 | +400 | +366 | +409 | +406 | 1.37×10¹⁷ |
| 600 | 10²⁰ | −0.093 | +316 | +295 | +260 | +305 | +302 | 4.52×10¹⁷ |
| 600 | 3×10²⁰ | −0.029 | +219 | +199 | +161 | +208 | +208 | 1.30×10¹⁸ |
| 600 | 10²¹ | +0.060 | +108 | +90 | +39 | +99 | +103 | 3.71×10¹⁸ |
| 900 | 10¹⁷ | −0.711 | +900 | +611 | +750 | +837 | +858 | 4.05×10¹⁴ |
| 900 | 3×10¹⁷ | −0.630 | +829 | +776 | +764 | +814 | +817 | 1.11×10¹⁵ |
| 900 | 10¹⁸ | −0.537 | +729 | +712 | +675 | +720 | +721 | 3.67×10¹⁵ |
| 900 | 3×10¹⁸ | −0.452 | +634 | +621 | +582 | +626 | +626 | 1.10×10¹⁶ |
| 900 | 10¹⁹ | −0.358 | +530 | +517 | +478 | +522 | +523 | 3.66×10¹⁶ |
| 900 | 3×10¹⁹ | −0.272 | +435 | +422 | +383 | +427 | +428 | 1.09×10¹⁷ |
| 900 | 10²⁰ | −0.176 | +331 | +318 | +278 | +323 | +324 | 3.60×10¹⁷ |
| 900 | 3×10²⁰ | −0.084 | +234 | +222 | +179 | +226 | +228 | 1.04×10¹⁸ |
| 900 | 10²¹ | +0.036 | +122 | +113 | +61 | +114 | +118 | 2.97×10¹⁸ |

With four different tenths of the k-points left out of the fit, the mean S at 300 K and 10¹⁹ holes per cm³ is +460.1, +460.0, +460.1 and +460.1.

With electrons, which are too heavy for band transport, so that these are formal values, BoltzTraP2's sums give the following, with S in μV/K:

| T (K) | Net doping per cm³ | Fermi level into the band (eV) | S xx | S yy | S zz | Mean S | Mean S in the second model | σ/τ (S/(m s)) |
| --- | --- | --- | --- | --- | --- | --- | --- | --- |
| 300 | 10¹⁷ | −0.203 | −855 | −892 | −840 | −854 | −802 | 5.59×10¹⁴ |
| 300 | 3×10¹⁷ | −0.174 | −761 | −797 | −745 | −759 | −707 | 1.68×10¹⁵ |
| 300 | 10¹⁸ | −0.143 | −657 | −693 | −641 | −655 | −604 | 5.59×10¹⁵ |
| 300 | 3×10¹⁸ | −0.115 | −562 | −599 | −547 | −561 | −509 | 1.68×10¹⁶ |
| 300 | 10¹⁹ | −0.083 | −459 | −495 | −443 | −457 | −406 | 5.57×10¹⁶ |
| 300 | 3×10¹⁹ | −0.054 | −364 | −401 | −349 | −363 | −312 | 1.66×10¹⁷ |
| 300 | 10²⁰ | −0.021 | −262 | −298 | −246 | −261 | −210 | 5.36×10¹⁷ |
| 300 | 3×10²⁰ | +0.014 | −171 | −207 | −155 | −171 | −122 | 1.48×10¹⁸ |
| 300 | 10²¹ | +0.064 | −75 | −112 | −54 | −79 | −42 | 3.80×10¹⁸ |
| 600 | 10¹⁷ | −0.461 | −902 | −931 | −886 | −904 | −873 | 3.39×10¹⁴ |
| 600 | 3×10¹⁷ | −0.404 | −807 | −836 | −791 | −809 | −779 | 1.02×10¹⁵ |
| 600 | 10¹⁸ | −0.342 | −703 | −732 | −687 | −705 | −675 | 3.39×10¹⁵ |
| 600 | 3×10¹⁸ | −0.285 | −609 | −638 | −593 | −610 | −580 | 1.02×10¹⁶ |
| 600 | 10¹⁹ | −0.223 | −505 | −534 | −489 | −507 | −476 | 3.38×10¹⁶ |
| 600 | 3×10¹⁹ | −0.166 | −410 | −439 | −394 | −412 | −382 | 1.01×10¹⁷ |
| 600 | 10²⁰ | −0.102 | −306 | −335 | −290 | −308 | −278 | 3.29×10¹⁷ |
| 600 | 3×10²⁰ | −0.040 | −210 | −238 | −193 | −212 | −184 | 9.31×10¹⁷ |
| 600 | 10²¹ | +0.039 | −99 | −126 | −80 | −102 | −82 | 2.52×10¹⁸ |
| 900 | 10¹⁷ | −0.728 | −367 | −883 | −787 | −735 | −660 | 2.73×10¹⁴ |
| 900 | 3×10¹⁷ | −0.647 | −735 | −836 | −794 | −800 | −773 | 7.16×10¹⁴ |
| 900 | 10¹⁸ | −0.554 | −712 | −739 | −705 | −718 | −699 | 2.35×10¹⁵ |
| 900 | 3×10¹⁸ | −0.469 | −625 | −645 | −611 | −625 | −607 | 7.02×10¹⁵ |
| 900 | 10¹⁹ | −0.375 | −522 | −541 | −507 | −522 | −504 | 2.34×10¹⁶ |
| 900 | 3×10¹⁹ | −0.290 | −427 | −446 | −413 | −427 | −409 | 6.97×10¹⁶ |
| 900 | 10²⁰ | −0.195 | −322 | −342 | −308 | −322 | −305 | 2.28×10¹⁷ |
| 900 | 3×10²⁰ | −0.105 | −225 | −244 | −211 | −225 | −209 | 6.51×10¹⁷ |
| 900 | 10²¹ | +0.007 | −113 | −130 | −96 | −112 | −99 | 1.80×10¹⁸ |

With four different tenths of the k-points left out of the fit, the mean S at 300 K and 10¹⁹ electrons per cm³ is −457.2, −457.4, −457.2 and −457.1.

### Limits

The error bar on a Seebeck coefficient from the bands alone is its largest change when a tenth of the k-points is left out of the fit. That covers the sampling alone, and not the functional or the model. Spin–orbit coupling is left out of S817, though heavy elements make up much of a band edge in the run that relaxed the cell, so that side's mass is uncertain. U − J is 4.1 eV on Cu d, as fixed by matching HSE06's moment in this compound. The run was started with a net 1 μB and no opposed moment. The cell ended with 0.0 μB, so its moments have shrunk or some are now opposed. That state is kept at every temperature. Any open shell's filling is the one in which the run settled, and wasn't compared with others. No power factor is given. Moments that heat has disordered would scatter the carriers and change their bands, which this calculation leaves out. The holes are so heavy that they may hop, and the Seebeck coefficient of a band then doesn't apply. The electrons are so heavy that they may hop, and the Seebeck coefficient of a band then doesn't apply. The bands are taken as rigid, and as they are at 0 K. Whether the crystal can be doped so far, or survives these temperatures, isn't decided here.
